# Raman spectrum: Zn3BP3O12, polymorph S1

The nominal charges in Zn3BP3O12 are Zn +2, B +3, P +5 and O -2.

## The Raman tensors

A vibration scatters light if it changes the polarisability. The modes are from r²SCAN+rVV10. Third-order perturbation theory in r²SCAN, in our DFT code, gives how a shift of each atom changes the cell's polarisability. It also gives an estimate of its own error.

It returned these slopes of the polarisability in Å², for a shift of each atom along each axis, and 0.00667 Å² as its estimate of any one's error. They were then made to sum to zero over the atoms, and averaged over the symmetry.

| Atom | Shift | xx | yy | zz | yz | xz | xy |
| --- | --- | --- | --- | --- | --- | --- | --- |
| B1 | x | 0.1338 | -0.5478 | 0.0475 | 0.1947 | -0.4552 | -0.2395 |
| B1 | y | -0.1309 | 0.3831 | 0.1422 | 0.4970 | -0.1926 | -0.5968 |
| B1 | z | 0.0801 | -0.5012 | 0.3396 | -0.1144 | 0.4948 | -0.2484 |
| B2 | x | 0.1338 | -0.5478 | 0.0475 | -0.1947 | -0.4552 | 0.2395 |
| B2 | y | 0.1309 | -0.3831 | -0.1422 | 0.4970 | 0.1926 | -0.5968 |
| B2 | z | 0.0801 | -0.5012 | 0.3396 | 0.1144 | 0.4948 | 0.2484 |
| O1 | x | 1.5409 | 0.6974 | 0.8832 | -0.2725 | 1.0255 | -0.8836 |
| O1 | y | -2.2434 | -2.0928 | -1.6984 | 0.7920 | -0.5997 | 0.4984 |
| O1 | z | 2.4845 | 1.6810 | 2.9451 | -0.7551 | 1.1658 | -0.2180 |
| O2 | x | -0.9118 | -0.6540 | -0.8647 | 0.2304 | 0.2602 | -0.3941 |
| O2 | y | -0.6490 | -1.4541 | -0.5557 | 0.5379 | 0.0443 | -0.3980 |
| O2 | z | 0.7350 | 0.8699 | 0.4843 | -0.4608 | -0.1814 | 0.3591 |
| O3 | x | 0.0118 | 0.0858 | 0.1001 | -0.3840 | -0.4682 | 0.3148 |
| O3 | y | 1.4751 | 1.6502 | 1.2913 | -0.4906 | -0.5203 | 0.2015 |
| O3 | z | -1.5664 | -0.7614 | -2.6479 | 0.6001 | 0.4070 | 0.0509 |
| O4 | x | 0.6530 | 0.6841 | 0.4843 | 0.4636 | 0.4517 | 0.2314 |
| O4 | y | 1.6398 | 2.4148 | 2.2162 | 1.0188 | 0.2310 | 0.2836 |
| O4 | z | 0.2539 | 0.6044 | 1.4876 | 1.0842 | 0.2787 | -0.1325 |
| O5 | x | -2.4013 | -1.4495 | -0.7044 | 0.2044 | 0.1257 | -0.5205 |
| O5 | y | -1.1563 | -1.8054 | -0.6810 | 0.1705 | 0.1813 | -0.4603 |
| O5 | z | 1.1318 | 0.8438 | 0.9503 | -0.1622 | -0.4118 | 0.0063 |
| O6 | x | 2.3995 | 2.3213 | 2.1789 | 0.6563 | -1.1892 | -0.2975 |
| O6 | y | 0.0162 | -0.0079 | -0.2599 | -0.8920 | 0.0906 | 0.6894 |
| O6 | z | -1.3338 | -2.2769 | -2.7891 | -0.6402 | 1.5497 | 0.2296 |
| O7 | x | 3.4517 | 2.3523 | 2.2757 | -0.6787 | -0.2003 | 0.5016 |
| O7 | y | 0.7851 | 1.0720 | 0.5360 | -0.0072 | -0.0772 | 0.8511 |
| O7 | z | -0.4478 | 0.2114 | 0.4602 | 0.2284 | 0.8717 | 0.0003 |
| O8 | x | -3.1818 | -0.8868 | -1.6611 | -0.6402 | -1.1655 | -0.6771 |
| O8 | y | -0.6271 | -0.6173 | -0.5663 | -0.8571 | -0.2303 | -0.5932 |
| O8 | z | -2.0515 | -1.2510 | -3.2917 | -1.0229 | -1.1911 | -0.0526 |
| O9 | x | -2.1132 | -1.2394 | -0.9904 | -0.4503 | 0.8026 | 0.6446 |
| O9 | y | 0.2595 | 0.3074 | 0.2800 | 0.5935 | -0.1108 | -0.4834 |
| O9 | z | 1.3364 | 1.6649 | 1.9126 | 0.6069 | -0.5114 | -0.3560 |
| O10 | x | -2.7877 | -2.5554 | -2.2823 | 0.5061 | -0.0760 | 0.7908 |
| O10 | y | 0.7811 | 1.4699 | 1.0772 | -0.5608 | -0.3251 | -0.7436 |
| O10 | z | -1.1257 | -1.3782 | -1.5669 | 0.5482 | -0.2881 | 0.2957 |
| O11 | x | 3.3109 | 1.0527 | 2.1952 | 0.0744 | 0.9635 | 0.3810 |
| O11 | y | 0.4162 | 0.2815 | 0.4640 | 0.2468 | 0.0224 | 0.8295 |
| O11 | z | 0.8476 | 0.1640 | 1.0106 | 0.3229 | 0.8314 | 0.0927 |
| O12 | x | -1.0496 | -1.7038 | -0.3100 | 0.4342 | -0.1167 | 1.1032 |
| O12 | y | 2.2898 | 5.3658 | 1.5251 | -0.9862 | 0.4588 | -1.4808 |
| O12 | z | -0.2077 | -0.7065 | -0.3452 | 0.5737 | -0.3485 | 0.1409 |
| O13 | x | 0.6530 | 0.6841 | 0.4843 | -0.4636 | 0.4517 | -0.2314 |
| O13 | y | -1.6398 | -2.4148 | -2.2162 | 1.0188 | -0.2310 | 0.2836 |
| O13 | z | 0.2539 | 0.6044 | 1.4876 | -1.0842 | 0.2787 | 0.1325 |
| O14 | x | -2.1132 | -1.2394 | -0.9904 | 0.4503 | 0.8026 | -0.6446 |
| O14 | y | -0.2595 | -0.3074 | -0.2800 | 0.5935 | 0.1108 | -0.4834 |
| O14 | z | 1.3364 | 1.6649 | 1.9126 | -0.6069 | -0.5114 | 0.3560 |
| O15 | x | 0.0118 | 0.0858 | 0.1001 | 0.3840 | -0.4682 | -0.3148 |
| O15 | y | -1.4751 | -1.6502 | -1.2913 | -0.4906 | 0.5203 | 0.2015 |
| O15 | z | -1.5664 | -0.7614 | -2.6479 | -0.6001 | 0.4070 | -0.0509 |
| O16 | x | 1.5409 | 0.6974 | 0.8832 | 0.2725 | 1.0255 | 0.8836 |
| O16 | y | 2.2434 | 2.0928 | 1.6984 | 0.7920 | 0.5997 | 0.4984 |
| O16 | z | 2.4845 | 1.6810 | 2.9451 | 0.7551 | 1.1658 | 0.2180 |
| O17 | x | -1.0496 | -1.7038 | -0.3100 | -0.4342 | -0.1167 | -1.1032 |
| O17 | y | -2.2898 | -5.3658 | -1.5251 | -0.9862 | -0.4588 | -1.4808 |
| O17 | z | -0.2077 | -0.7065 | -0.3452 | -0.5737 | -0.3485 | -0.1409 |
| O18 | x | 3.4517 | 2.3523 | 2.2757 | 0.6787 | -0.2003 | -0.5016 |
| O18 | y | -0.7851 | -1.0720 | -0.5360 | -0.0072 | 0.0772 | 0.8511 |
| O18 | z | -0.4478 | 0.2114 | 0.4602 | -0.2284 | 0.8717 | -0.0003 |
| O19 | x | 2.3995 | 2.3213 | 2.1789 | -0.6563 | -1.1892 | 0.2975 |
| O19 | y | -0.0162 | 0.0079 | 0.2599 | -0.8920 | -0.0906 | 0.6894 |
| O19 | z | -1.3338 | -2.2769 | -2.7891 | 0.6402 | 1.5497 | -0.2296 |
| O20 | x | -2.7877 | -2.5554 | -2.2823 | -0.5061 | -0.0760 | -0.7908 |
| O20 | y | -0.7811 | -1.4699 | -1.0772 | -0.5608 | 0.3251 | -0.7436 |
| O20 | z | -1.1257 | -1.3782 | -1.5669 | -0.5482 | -0.2881 | -0.2957 |
| O21 | x | -0.9118 | -0.6540 | -0.8647 | -0.2304 | 0.2602 | 0.3941 |
| O21 | y | 0.6490 | 1.4541 | 0.5557 | 0.5379 | -0.0443 | -0.3980 |
| O21 | z | 0.7350 | 0.8699 | 0.4843 | 0.4608 | -0.1814 | -0.3591 |
| O22 | x | -3.1818 | -0.8868 | -1.6611 | 0.6402 | -1.1655 | 0.6771 |
| O22 | y | 0.6271 | 0.6173 | 0.5663 | -0.8571 | 0.2303 | -0.5932 |
| O22 | z | -2.0515 | -1.2510 | -3.2917 | 1.0229 | -1.1911 | 0.0526 |
| O23 | x | 3.3109 | 1.0527 | 2.1952 | -0.0744 | 0.9635 | -0.3810 |
| O23 | y | -0.4162 | -0.2815 | -0.4640 | 0.2468 | -0.0224 | 0.8295 |
| O23 | z | 0.8476 | 0.1640 | 1.0106 | -0.3229 | 0.8314 | -0.0927 |
| O24 | x | -2.4013 | -1.4495 | -0.7044 | -0.2044 | 0.1257 | 0.5205 |
| O24 | y | 1.1563 | 1.8054 | 0.6810 | 0.1705 | -0.1813 | -0.4603 |
| O24 | z | 1.1318 | 0.8438 | 0.9503 | 0.1622 | -0.4118 | -0.0063 |
| P1 | x | 0.2970 | 2.4652 | -0.9693 | -0.8946 | -0.3307 | -0.7219 |
| P1 | y | 0.1716 | -2.2873 | -0.0385 | 0.7571 | -0.4515 | 0.8611 |
| P1 | z | -0.5835 | 0.4834 | 0.1254 | 0.0310 | -0.5806 | 0.0845 |
| P2 | x | -0.3066 | -1.0015 | -0.3046 | 2.1711 | 0.2915 | -0.8686 |
| P2 | y | 0.2960 | -0.8019 | 0.5198 | -0.1946 | 0.6420 | 0.1189 |
| P2 | z | 1.1689 | -0.3362 | 0.9573 | 1.0843 | 0.5496 | 0.2864 |
| P3 | x | -0.7023 | -0.5181 | -0.3115 | -1.6404 | 0.0055 | 0.2103 |
| P3 | y | -0.8115 | 0.1894 | -0.8473 | -0.0453 | -0.5848 | 0.2524 |
| P3 | z | -1.1074 | 0.3495 | 0.3166 | 0.1559 | -1.7346 | -1.1774 |
| P4 | x | 0.2970 | 2.4652 | -0.9693 | 0.8946 | -0.3307 | 0.7219 |
| P4 | y | -0.1716 | 2.2873 | 0.0385 | 0.7571 | 0.4515 | 0.8611 |
| P4 | z | -0.5835 | 0.4834 | 0.1254 | -0.0310 | -0.5806 | -0.0845 |
| P5 | x | -0.7023 | -0.5181 | -0.3115 | 1.6404 | 0.0055 | -0.2103 |
| P5 | y | 0.8115 | -0.1894 | 0.8473 | -0.0453 | 0.5848 | 0.2524 |
| P5 | z | -1.1074 | 0.3495 | 0.3166 | -0.1559 | -1.7346 | 1.1774 |
| P6 | x | -0.3066 | -1.0015 | -0.3046 | -2.1711 | 0.2915 | 0.8686 |
| P6 | y | -0.2960 | 0.8019 | -0.5198 | -0.1946 | -0.6420 | 0.1189 |
| P6 | z | 1.1689 | -0.3362 | 0.9573 | -1.0843 | 0.5496 | -0.2864 |
| Zn1 | x | 0.2037 | -0.1451 | 0.0548 | 0.0958 | 0.0157 | 0.1643 |
| Zn1 | y | 0.8617 | 0.2687 | 0.6131 | -0.5998 | 0.2484 | 0.2494 |
| Zn1 | z | -0.3386 | -0.4864 | -0.9854 | 0.1571 | -0.2402 | -0.1808 |
| Zn2 | x | 0.3471 | 0.3769 | 0.1151 | 0.2014 | -0.3049 | 0.1305 |
| Zn2 | y | -0.3560 | 0.0497 | -0.5411 | -0.2452 | -0.7147 | -0.0086 |
| Zn2 | z | -0.3527 | 0.1926 | 0.1876 | -0.0309 | -0.7091 | -0.2962 |
| Zn3 | x | 1.1050 | 0.6654 | 0.0634 | -0.4328 | 0.3648 | 0.3193 |
| Zn3 | y | 0.0860 | 0.1471 | 0.1043 | 0.2651 | -0.0449 | -0.0706 |
| Zn3 | z | 1.0770 | 0.6328 | 0.4493 | -0.0071 | 0.0481 | 0.1749 |
| Zn4 | x | 0.2037 | -0.1451 | 0.0548 | -0.0958 | 0.0157 | -0.1643 |
| Zn4 | y | -0.8617 | -0.2687 | -0.6131 | -0.5998 | -0.2484 | 0.2494 |
| Zn4 | z | -0.3386 | -0.4864 | -0.9854 | -0.1571 | -0.2402 | 0.1808 |
| Zn5 | x | 1.1050 | 0.6654 | 0.0634 | 0.4328 | 0.3648 | -0.3193 |
| Zn5 | y | -0.0860 | -0.1471 | -0.1043 | 0.2651 | 0.0449 | -0.0706 |
| Zn5 | z | 1.0770 | 0.6328 | 0.4493 | 0.0071 | 0.0481 | -0.1749 |
| Zn6 | x | 0.3471 | 0.3769 | 0.1151 | -0.2014 | -0.3049 | -0.1305 |
| Zn6 | y | 0.3560 | -0.0497 | 0.5411 | -0.2452 | 0.7147 | -0.0086 |
| Zn6 | z | -0.3527 | 0.1926 | 0.1876 | 0.0309 | -0.7091 | 0.2962 |

Summing over the atoms with a mode's eigenvector, over the roots of the masses, gives its Raman tensor, in Å²/√amu. A degenerate mode has one for each partner.

| cm⁻¹ | Symmetry | xx | yy | zz | yz | xz | xy |
| --- | --- | --- | --- | --- | --- | --- | --- |
| 60.9 | A′ | -0.142 | 0.064 | 0.084 | 0.000 | -0.092 | 0.000 |
| 65.6 | A″ | 0.000 | 0.000 | 0.000 | -0.020 | 0.000 | 0.024 |
| 81.7 | A′ | -0.026 | -0.030 | -0.004 | 0.000 | 0.055 | 0.000 |
| 83.5 | A′ | -0.024 | 0.026 | 0.059 | 0.000 | 0.134 | 0.000 |
| 87.7 | A″ | 0.000 | 0.000 | 0.000 | -0.016 | 0.000 | -0.027 |
| 100.2 | A″ | 0.000 | 0.000 | 0.000 | -0.003 | 0.000 | -0.005 |
| 113.8 | A′ | -0.143 | -0.094 | -0.018 | 0.000 | -0.089 | 0.000 |
| 116.1 | A″ | 0.000 | 0.000 | 0.000 | -0.073 | 0.000 | -0.004 |
| 117.5 | A′ | -0.248 | -0.214 | -0.192 | 0.000 | -0.051 | 0.000 |
| 121.3 | A″ | 0.000 | 0.000 | 0.000 | -0.023 | 0.000 | -0.080 |
| 122.1 | A′ | 0.006 | 0.047 | 0.098 | 0.000 | 0.093 | 0.000 |
| 129.7 | A″ | 0.000 | 0.000 | 0.000 | 0.025 | 0.000 | -0.014 |
| 134.8 | A″ | 0.000 | 0.000 | 0.000 | 0.032 | 0.000 | -0.030 |
| 135.0 | A′ | -0.012 | -0.040 | 0.105 | 0.000 | 0.046 | 0.000 |
| 144.8 | A″ | 0.000 | 0.000 | 0.000 | 0.008 | 0.000 | -0.108 |
| 145.5 | A′ | 0.276 | 0.012 | -0.003 | 0.000 | 0.009 | 0.000 |
| 153.0 | A′ | -0.179 | -0.106 | 0.093 | 0.000 | -0.008 | 0.000 |
| 158.9 | A″ | 0.000 | 0.000 | 0.000 | 0.017 | 0.000 | -0.019 |
| 165.9 | A″ | 0.000 | 0.000 | 0.000 | -0.127 | 0.000 | 0.099 |
| 166.3 | A′ | 0.014 | -0.035 | 0.038 | 0.000 | 0.084 | 0.000 |
| 175.2 | A″ | 0.000 | 0.000 | 0.000 | 0.066 | 0.000 | 0.008 |
| 175.7 | A′ | 0.055 | -0.008 | 0.013 | 0.000 | 0.042 | 0.000 |
| 179.9 | A″ | 0.000 | 0.000 | 0.000 | -0.074 | 0.000 | -0.089 |
| 186.9 | A′ | 0.025 | -0.105 | -0.158 | 0.000 | -0.030 | 0.000 |
| 190.2 | A′ | 0.053 | 0.196 | 0.068 | 0.000 | -0.055 | 0.000 |
| 191.1 | A″ | 0.000 | 0.000 | 0.000 | 0.051 | 0.000 | 0.035 |
| 207.8 | A′ | 0.149 | 0.128 | 0.007 | 0.000 | 0.108 | 0.000 |
| 208.8 | A″ | 0.000 | 0.000 | 0.000 | -0.074 | 0.000 | -0.033 |
| 213.6 | A″ | 0.000 | 0.000 | 0.000 | -0.002 | 0.000 | -0.221 |
| 223.5 | A′ | 0.425 | 0.375 | 0.361 | 0.000 | -0.044 | 0.000 |
| 234.4 | A″ | 0.000 | 0.000 | 0.000 | -0.042 | 0.000 | 0.014 |
| 239.9 | A″ | 0.000 | 0.000 | 0.000 | 0.094 | 0.000 | 0.095 |
| 250.0 | A′ | 0.358 | 0.371 | 0.356 | 0.000 | 0.179 | 0.000 |
| 254.6 | A′ | 0.361 | 0.077 | 0.167 | 0.000 | -0.074 | 0.000 |
| 260.9 | A″ | 0.000 | 0.000 | 0.000 | -0.072 | 0.000 | 0.023 |
| 265.9 | A′ | 0.210 | 0.226 | -0.099 | 0.000 | 0.103 | 0.000 |
| 269.2 | A″ | 0.000 | 0.000 | 0.000 | -0.067 | 0.000 | 0.115 |
| 283.7 | A′ | -0.259 | -0.357 | -0.203 | 0.000 | 0.028 | 0.000 |
| 286.8 | A′ | -0.257 | 0.142 | -0.191 | 0.000 | -0.004 | 0.000 |
| 301.2 | A″ | 0.000 | 0.000 | 0.000 | -0.010 | 0.000 | -0.162 |
| 302.7 | A″ | 0.000 | 0.000 | 0.000 | 0.075 | 0.000 | -0.004 |
| 307.2 | A′ | 0.230 | 0.195 | 0.174 | 0.000 | 0.057 | 0.000 |
| 329.4 | A′ | 0.471 | 0.416 | 0.580 | 0.000 | 0.022 | 0.000 |
| 334.1 | A″ | 0.000 | 0.000 | 0.000 | 0.022 | 0.000 | 0.035 |
| 342.6 | A′ | 0.214 | 0.429 | 0.247 | 0.000 | -0.202 | 0.000 |
| 353.6 | A″ | 0.000 | 0.000 | 0.000 | -0.005 | 0.000 | 0.100 |
| 369.5 | A″ | 0.000 | 0.000 | 0.000 | -0.019 | 0.000 | -0.019 |
| 376.6 | A′ | -0.053 | -0.086 | 0.054 | 0.000 | 0.037 | 0.000 |
| 389.6 | A″ | 0.000 | 0.000 | 0.000 | -0.138 | 0.000 | -0.159 |
| 390.9 | A′ | -0.532 | -0.409 | -0.447 | 0.000 | -0.026 | 0.000 |
| 402.9 | A″ | 0.000 | 0.000 | 0.000 | 0.138 | 0.000 | -0.007 |
| 416.3 | A′ | 0.182 | 0.173 | -0.102 | 0.000 | 0.013 | 0.000 |
| 438.4 | A″ | 0.000 | 0.000 | 0.000 | -0.080 | 0.000 | -0.188 |
| 449.7 | A′ | 0.144 | 0.010 | 0.183 | 0.000 | -0.057 | 0.000 |
| 450.4 | A″ | 0.000 | 0.000 | 0.000 | 0.135 | 0.000 | 0.073 |
| 459.0 | A″ | 0.000 | 0.000 | 0.000 | -0.030 | 0.000 | -0.038 |
| 459.4 | A′ | 0.004 | -0.207 | 0.207 | 0.000 | 0.145 | 0.000 |
| 467.1 | A″ | 0.000 | 0.000 | 0.000 | 0.074 | 0.000 | 0.144 |
| 477.3 | A′ | 0.408 | -0.142 | -0.295 | 0.000 | 0.245 | 0.000 |
| 479.0 | A′ | 0.421 | 0.230 | 0.198 | 0.000 | 0.131 | 0.000 |
| 480.0 | A″ | 0.000 | 0.000 | 0.000 | -0.048 | 0.000 | 0.049 |
| 490.6 | A′ | -0.807 | -0.373 | -0.374 | 0.000 | 0.092 | 0.000 |
| 492.4 | A″ | 0.000 | 0.000 | 0.000 | 0.078 | 0.000 | -0.104 |
| 500.4 | A″ | 0.000 | 0.000 | 0.000 | -0.137 | 0.000 | 0.173 |
| 521.2 | A″ | 0.000 | 0.000 | 0.000 | 0.055 | 0.000 | 0.118 |
| 521.7 | A′ | -0.322 | -0.060 | 0.064 | 0.000 | 0.064 | 0.000 |
| 555.3 | A″ | 0.000 | 0.000 | 0.000 | -0.042 | 0.000 | 0.096 |
| 558.9 | A′ | -0.240 | -0.428 | -0.227 | 0.000 | 0.292 | 0.000 |
| 565.1 | A′ | -0.309 | -0.016 | -0.198 | 0.000 | -0.075 | 0.000 |
| 578.1 | A″ | 0.000 | 0.000 | 0.000 | 0.020 | 0.000 | 0.206 |
| 596.1 | A′ | -0.516 | -0.333 | -0.505 | 0.000 | -0.039 | 0.000 |
| 599.1 | A″ | 0.000 | 0.000 | 0.000 | 0.081 | 0.000 | -0.136 |
| 611.5 | A″ | 0.000 | 0.000 | 0.000 | 0.164 | 0.000 | -0.060 |
| 616.2 | A′ | 0.144 | -0.263 | -0.180 | 0.000 | -0.349 | 0.000 |
| 616.9 | A′ | 0.337 | 0.237 | 0.449 | 0.000 | 0.082 | 0.000 |
| 639.9 | A″ | 0.000 | 0.000 | 0.000 | -0.164 | 0.000 | -0.087 |
| 641.4 | A′ | -0.013 | 0.127 | 0.037 | 0.000 | -0.005 | 0.000 |
| 650.8 | A″ | 0.000 | 0.000 | 0.000 | 0.105 | 0.000 | 0.271 |
| 652.7 | A′ | 0.442 | 0.288 | 0.441 | 0.000 | 0.042 | 0.000 |
| 680.1 | A′ | 0.883 | 0.681 | 0.623 | 0.000 | -0.023 | 0.000 |
| 698.4 | A″ | 0.000 | 0.000 | 0.000 | 0.016 | 0.000 | -0.101 |
| 831.9 | A′ | 0.286 | 0.051 | 0.140 | 0.000 | -0.045 | 0.000 |
| 843.7 | A″ | 0.000 | 0.000 | 0.000 | 0.056 | 0.000 | -0.070 |
| 873.7 | A′ | 0.078 | 0.400 | 0.011 | 0.000 | 0.094 | 0.000 |
| 875.7 | A″ | 0.000 | 0.000 | 0.000 | -0.349 | 0.000 | 0.403 |
| 918.2 | A″ | 0.000 | 0.000 | 0.000 | 0.067 | 0.000 | 0.024 |
| 930.0 | A′ | 0.302 | 0.407 | 0.498 | 0.000 | 0.055 | 0.000 |
| 951.4 | A″ | 0.000 | 0.000 | 0.000 | 0.133 | 0.000 | 0.022 |
| 981.5 | A′ | -1.509 | -1.504 | -1.548 | 0.000 | 0.203 | 0.000 |
| 984.6 | A″ | 0.000 | 0.000 | 0.000 | 0.109 | 0.000 | -0.573 |
| 991.4 | A′ | -0.091 | 0.224 | 0.171 | 0.000 | -0.564 | 0.000 |
| 1004.4 | A″ | 0.000 | 0.000 | 0.000 | 0.324 | 0.000 | -0.057 |
| 1007.0 | A′ | -0.134 | -0.482 | 0.449 | 0.000 | 0.338 | 0.000 |
| 1018.9 | A′ | -0.428 | -0.770 | -0.806 | 0.000 | 0.064 | 0.000 |
| 1034.2 | A″ | 0.000 | 0.000 | 0.000 | 0.288 | 0.000 | 0.163 |
| 1034.3 | A′ | 0.584 | 0.536 | 0.676 | 0.000 | 0.063 | 0.000 |
| 1051.9 | A′ | -1.801 | -0.981 | -1.495 | 0.000 | -0.439 | 0.000 |
| 1065.4 | A″ | 0.000 | 0.000 | 0.000 | 0.070 | 0.000 | -0.068 |
| 1071.1 | A′ | 1.161 | 1.001 | 1.307 | 0.000 | -0.015 | 0.000 |
| 1085.4 | A″ | 0.000 | 0.000 | 0.000 | 0.063 | 0.000 | -0.383 |
| 1088.3 | A′ | -0.193 | -0.400 | -0.413 | 0.000 | 0.289 | 0.000 |
| 1097.8 | A″ | 0.000 | 0.000 | 0.000 | -0.720 | 0.000 | -0.147 |
| 1124.6 | A″ | 0.000 | 0.000 | 0.000 | -0.840 | 0.000 | -0.018 |
| 1124.9 | A′ | 0.582 | 0.774 | 0.162 | 0.000 | -0.248 | 0.000 |
| 1132.5 | A′ | -0.128 | -0.215 | 0.105 | 0.000 | 0.266 | 0.000 |
| 1136.0 | A″ | 0.000 | 0.000 | 0.000 | -0.547 | 0.000 | 0.055 |
| 1169.7 | A″ | 0.000 | 0.000 | 0.000 | 0.335 | 0.000 | 0.052 |
| 1204.5 | A′ | -0.679 | 0.078 | -0.375 | 0.000 | -0.874 | 0.000 |
| 1229.3 | A″ | 0.000 | 0.000 | 0.000 | -0.141 | 0.000 | -0.543 |
| 1244.9 | A′ | -0.634 | -1.999 | -0.309 | 0.000 | -0.302 | 0.000 |
| 1248.7 | A″ | 0.000 | 0.000 | 0.000 | -0.288 | 0.000 | -0.499 |

## The lines of a powder

A powder sees only a tensor's mean a and its anisotropy γ, summed in squares over any partners. The activity, here for each primitive cell, is 45a² + 7γ², and the depolarisation ratio is 3γ²/(45a² + 4γ²), which is 0.75 unless the mode keeps the whole symmetry. For the strongest line, at 982 cm⁻¹ (A′), a² = 2.3116 and γ² = 0.1254 Å⁴/amu, so 45a² + 7γ² = 104.90. A line's area is the activity times (ν₀ − ν)⁴ (n + 1)/ν, where ν₀ is the laser's 18,797 cm⁻¹ and n is the mode's occupation, here 0.009 at 300 K. These modes include polar ones. Light that is sent straight back makes a wave along its own path, whose field mixes those modes and moves some of their scattering to other frequencies. So the waves were found for 300 directions, and each one's scattering was shared among the modes that it is made of, with a weight of 1/(1 + (Δ/15 cm⁻¹)⁴) for its distance Δ from each. That usually lowers a polar line's activity, and mixing can raise it. The depolarisation ratios are those of the plain tensors. For this line the activity that is seen becomes 76.98. As the share of the light that is sent straight back, this line's is 11.0 × 10⁻⁹ per cm and steradian.

| cm⁻¹ | Symmetry | a² | γ² | Activity (Å⁴/amu) | Activity seen | Depolarisation | Area (strongest = 100) | Kinetic energy and motion |
| --- | --- | --- | --- | --- | --- | --- | --- | --- |
| 60.9 | A′ | 0 | 0.0722 | 0.506 | 0.493 | 0.75 | 49.4 | Zn 48%, O 41% |
| 65.6 | A″ | 0 | 0.0028 | 0.0198 | 0.0210 | 0.75 | 1.8 | O 51%, Zn 41% |
| 81.7 | A′ | 0.0004 | 0.0098 | 0.0864 | 0.0965 | 0.51 | 5.6 | Zn 66%, O 26% |
| 83.5 | A′ | 0.0004 | 0.0592 | 0.434 | 0.378 | 0.69 | 21.1 | O 49%, Zn 40% |
| 87.7 | A″ | 0 | 0.0030 | 0.0207 | 0.0208 | 0.75 | 1.1 | Zn 64%, O 26% |
| 100.2 | A″ | 0 | 0.0001 | 0.0008 | 0.0015 | 0.75 | 0.1 | Zn 61%, O 29% |
| 113.8 | A′ | 0.0072 | 0.0357 | 0.576 | 0.980 | 0.23 | 31.3 | Zn 50%, O 40% |
| 116.1 | A″ | 0 | 0.0159 | 0.111 | 0.516 | 0.75 | 15.9 | Zn 60%, O 32% |
| 117.5 | A′ | 0.0474 | 0.0102 | 2.20 | 1.13 | 0.01 | 34.2 | Zn 46%, O 42% |
| 121.3 | A″ | 0 | 0.0207 | 0.145 | 0.217 | 0.75 | 6.2 | Zn 61%, O 32% |
| 122.1 | A′ | 0.0025 | 0.0323 | 0.341 | 0.455 | 0.40 | 12.8 | Zn 49%, O 42% |
| 129.7 | A″ | 0 | 0.0025 | 0.0172 | 0.0944 | 0.75 | 2.4 | Zn 47%, O 43% |
| 134.8 | A″ | 0 | 0.0058 | 0.0409 | 0.0812 | 0.75 | 1.9 | O 62%, Zn 27% |
| 135.0 | A′ | 0.0003 | 0.0240 | 0.182 | 0.155 | 0.66 | 3.7 | O 50%, Zn 36% |
| 144.8 | A″ | 0 | 0.0350 | 0.245 | 0.259 | 0.75 | 5.4 | O 55%, Zn 39% |
| 145.5 | A′ | 0.0090 | 0.0742 | 0.926 | 0.717 | 0.32 | 14.9 | O 60%, Zn 33% |
| 153.0 | A′ | 0.0041 | 0.0596 | 0.602 | 0.688 | 0.42 | 13.1 | O 51%, Zn 38% |
| 158.9 | A″ | 0 | 0.0020 | 0.0140 | 0.0144 | 0.75 | 0.3 | O 59%, Zn 31% |
| 165.9 | A″ | 0 | 0.0783 | 0.548 | 0.525 | 0.75 | 8.7 | Zn 57%, O 35% |
| 166.3 | A′ | 0 | 0.0252 | 0.178 | 0.203 | 0.74 | 3.4 | Zn 66%, O 26% |
| 175.2 | A″ | 0 | 0.0131 | 0.0920 | 0.0989 | 0.75 | 1.5 | O 54%, Zn 36% |
| 175.7 | A′ | 0.0004 | 0.0085 | 0.0769 | 0.0859 | 0.49 | 1.3 | Zn 56%, O 40% |
| 179.9 | A″ | 0 | 0.0401 | 0.281 | 0.224 | 0.75 | 3.2 | Zn 68%, O 26% |
| 186.9 | A′ | 0.0063 | 0.0292 | 0.488 | 0.651 | 0.22 | 8.9 | O 48%, Zn 46% |
| 190.2 | A′ | 0.0112 | 0.0276 | 0.696 | 0.562 | 0.14 | 7.4 | O 77% |
| 191.1 | A″ | 0 | 0.0115 | 0.0804 | 0.336 | 0.75 | 4.4 | O 71%, Zn 16% |
| 207.8 | A′ | 0.0089 | 0.0525 | 0.769 | 0.656 | 0.26 | 7.5 | O 59%, Zn 29% |
| 208.8 | A″ | 0 | 0.0200 | 0.140 | 0.420 | 0.75 | 4.8 | Zn 45%, O 45% |
| 213.6 | A″ | 0 | 0.146 | 1.02 | 0.816 | 0.75 | 8.9 | O 74% |
| 223.5 | A′ | 0.150 | 0.0092 | 6.80 | 6.04 | 0.00 | 61.4 | O 68%, Zn 20% |
| 234.4 | A″ | 0 | 0.0058 | 0.0408 | 0.299 | 0.75 | 2.8 | O 65%, Zn 23% |
| 239.9 | A″ | 0 | 0.0536 | 0.375 | 0.641 | 0.75 | 5.8 | O 69%, Zn 16% |
| 250.0 | A′ | 0.131 | 0.0961 | 6.56 | 4.37 | 0.05 | 37.1 | O 64%, Zn 23% |
| 254.6 | A′ | 0.0408 | 0.0797 | 2.39 | 2.64 | 0.11 | 21.8 | O 65%, Zn 20% |
| 260.9 | A″ | 0 | 0.0171 | 0.120 | 0.641 | 0.75 | 5.1 | O 68%, Zn 23% |
| 265.9 | A′ | 0.0126 | 0.132 | 1.49 | 2.07 | 0.36 | 15.9 | O 74%, Zn 20% |
| 269.2 | A″ | 0 | 0.0534 | 0.374 | 1.30 | 0.75 | 9.8 | O 72%, Zn 18% |
| 283.7 | A′ | 0.0745 | 0.0205 | 3.49 | 2.14 | 0.02 | 15.0 | O 55%, Zn 30% |
| 286.8 | A′ | 0.0104 | 0.137 | 1.43 | 1.42 | 0.41 | 9.7 | O 75%, P 15% |
| 301.2 | A″ | 0 | 0.0794 | 0.556 | 0.546 | 0.75 | 3.5 | O 77%, Zn 15% |
| 302.7 | A″ | 0 | 0.0170 | 0.119 | 0.471 | 0.75 | 3.0 | O 68%, Zn 16%, P 16% |
| 307.2 | A′ | 0.0399 | 0.0121 | 1.88 | 2.29 | 0.02 | 14.2 | O 89% |
| 329.4 | A′ | 0.239 | 0.0225 | 10.9 | 8.70 | 0.01 | 48.5 | O 75% |
| 334.1 | A″ | 0 | 0.0052 | 0.0361 | 0.845 | 0.75 | 4.6 | O 69%, P 17% |
| 342.6 | A′ | 0.0879 | 0.162 | 5.09 | 5.53 | 0.11 | 29.1 | O 76% |
| 353.6 | A″ | 0 | 0.0303 | 0.212 | 0.234 | 0.75 | 1.2 | O 70%, P 19% |
| 369.5 | A″ | 0 | 0.0021 | 0.0150 | 0.0182 | 0.75 | 0.1 | O 80% |
| 376.6 | A′ | 0.0008 | 0.0202 | 0.177 | 0.365 | 0.52 | 1.7 | O 81% |
| 389.6 | A″ | 0 | 0.134 | 0.935 | 2.71 | 0.75 | 11.8 | O 74%, P 17% |
| 390.9 | A′ | 0.214 | 0.0139 | 9.73 | 6.83 | 0.00 | 29.7 | O 66%, Zn 16%, P 16% |
| 402.9 | A″ | 0 | 0.0575 | 0.402 | 0.428 | 0.75 | 1.8 | O 73% |
| 416.3 | A′ | 0.0071 | 0.0786 | 0.870 | 1.12 | 0.37 | 4.4 | O 74%, P 17% |
| 438.4 | A″ | 0 | 0.125 | 0.878 | 0.837 | 0.75 | 3.1 | O 87% |
| 449.7 | A′ | 0.0127 | 0.0345 | 0.814 | 0.847 | 0.15 | 3.0 | O 90% |
| 450.4 | A″ | 0 | 0.0709 | 0.496 | 0.525 | 0.75 | 1.9 | O 85% |
| 459.0 | A″ | 0 | 0.0070 | 0.0490 | 0.352 | 0.75 | 1.2 | O 85% |
| 459.4 | A′ | 0 | 0.192 | 1.34 | 1.14 | 0.75 | 4.0 | O 81%, P 16% |
| 467.1 | A″ | 0 | 0.0781 | 0.547 | 0.577 | 0.75 | 2.0 | O 76%, P 17% |
| 477.3 | A′ | 0.0001 | 0.590 | 4.14 | 3.64 | 0.75 | 12.0 | O 86% |
| 479.0 | A′ | 0.0802 | 0.0954 | 4.28 | 3.65 | 0.07 | 12.0 | O 84% |
| 480.0 | A″ | 0 | 0.0141 | 0.0989 | 1.21 | 0.75 | 4.0 | O 80% |
| 490.6 | A′ | 0.269 | 0.213 | 13.6 | 13.4 | 0.05 | 42.4 | O 90% |
| 492.4 | A″ | 0 | 0.0506 | 0.354 | 0.603 | 0.75 | 1.9 | O 56%, P 29% |
| 500.4 | A″ | 0 | 0.146 | 1.02 | 0.804 | 0.75 | 2.5 | O 89% |
| 521.2 | A″ | 0 | 0.0506 | 0.354 | 0.621 | 0.75 | 1.8 | O 73%, P 20% |
| 521.7 | A′ | 0.0113 | 0.129 | 1.41 | 1.07 | 0.38 | 3.1 | O 65%, P 29% |
| 555.3 | A″ | 0 | 0.0330 | 0.231 | 0.404 | 0.75 | 1.1 | O 74%, P 19% |
| 558.9 | A′ | 0.0890 | 0.294 | 6.06 | 5.76 | 0.17 | 15.3 | O 66%, P 27% |
| 565.1 | A′ | 0.0304 | 0.0829 | 1.95 | 1.95 | 0.15 | 5.1 | O 76%, P 22% |
| 578.1 | A″ | 0 | 0.128 | 0.899 | 1.13 | 0.75 | 2.9 | O 68%, P 29% |
| 596.1 | A′ | 0.204 | 0.0364 | 9.43 | 7.67 | 0.01 | 18.8 | O 78%, P 16% |
| 599.1 | A″ | 0 | 0.0755 | 0.529 | 1.43 | 0.75 | 3.5 | O 74%, P 21% |
| 611.5 | A″ | 0 | 0.0912 | 0.638 | 0.649 | 0.75 | 1.5 | O 76%, P 19% |
| 616.2 | A′ | 0.0099 | 0.504 | 3.98 | 5.09 | 0.61 | 11.9 | O 70%, P 23% |
| 616.9 | A′ | 0.116 | 0.0536 | 5.60 | 4.86 | 0.03 | 11.4 | O 71%, P 25% |
| 639.9 | A″ | 0 | 0.103 | 0.724 | 0.726 | 0.75 | 1.6 | O 83% |
| 641.4 | A′ | 0.0025 | 0.0153 | 0.221 | 0.447 | 0.26 | 1.0 | O 77% |
| 650.8 | A″ | 0 | 0.253 | 1.77 | 3.03 | 0.75 | 6.6 | O 75%, P 18% |
| 652.7 | A′ | 0.152 | 0.0290 | 7.06 | 3.70 | 0.01 | 8.1 | O 73%, P 23% |
| 680.1 | A′ | 0.531 | 0.0572 | 24.3 | 25.3 | 0.01 | 52.4 | O 71%, P 26% |
| 698.4 | A″ | 0 | 0.0315 | 0.220 | 0.245 | 0.75 | 0.5 | O 70%, P 27% |
| 831.9 | A′ | 0.0253 | 0.0483 | 1.48 | 1.10 | 0.11 | 1.8 | B 60%, O 37%; stretches B–O |
| 843.7 | A″ | 0 | 0.0240 | 0.168 | 0.669 | 0.75 | 1.1 | B 55%, O 40%; stretches B–O |
| 873.7 | A′ | 0.0266 | 0.156 | 2.29 | 3.05 | 0.26 | 4.6 | O 78%, P 22%; stretches P–O |
| 875.7 | A″ | 0 | 0.854 | 5.98 | 4.18 | 0.75 | 6.3 | O 74%, P 23%; stretches P–O |
| 918.2 | A″ | 0 | 0.0152 | 0.106 | 0.148 | 0.75 | 0.2 | O 66%, B 29% |
| 930.0 | A′ | 0.162 | 0.0380 | 7.56 | 8.67 | 0.02 | 12.1 | O 62%, B 34% |
| 951.4 | A″ | 0 | 0.0549 | 0.384 | 0.632 | 0.75 | 0.9 | O 72%, B 20%; stretches P–O |
| 981.5 | A′ | 2.31 | 0.125 | 105 | 77.0 | 0.00 | 100.0 | O 70%, P 27%; stretches P–O |
| 984.6 | A″ | 0 | 1.02 | 7.14 | 19.7 | 0.75 | 25.4 | O 69%, P 25%; stretches P–O |
| 991.4 | A′ | 0.0103 | 1.04 | 7.75 | 13.5 | 0.67 | 17.4 | O 54%, P 34%; stretches P–O |
| 1004.4 | A″ | 0 | 0.325 | 2.28 | 5.10 | 0.75 | 6.4 | O 66%, P 30%; stretches P–O |
| 1007.0 | A′ | 0.0031 | 1.01 | 7.19 | 9.49 | 0.72 | 11.9 | O 63%, P 30%; stretches P–O |
| 1018.9 | A′ | 0.447 | 0.143 | 21.1 | 18.8 | 0.02 | 23.3 | O 60%, P 22%, B 18%; stretches P–O |
| 1034.2 | A″ | 0 | 0.328 | 2.29 | 6.54 | 0.75 | 8.0 | O 59%, P 35%; stretches P–O |
| 1034.3 | A′ | 0.359 | 0.0269 | 16.3 | 17.1 | 0.00 | 20.7 | O 46%, B 40%; stretches B–O and P–O |
| 1051.9 | A′ | 2.03 | 1.09 | 99.1 | 61.7 | 0.03 | 73.4 | O 69%, P 25%; stretches P–O |
| 1065.4 | A″ | 0 | 0.0283 | 0.198 | 1.20 | 0.75 | 1.4 | O 51%, B 26%, P 23%; stretches P–O and B–O |
| 1071.1 | A′ | 1.34 | 0.0710 | 60.7 | 55.4 | 0.00 | 64.5 | O 70%, P 16%; stretches P–O |
| 1085.4 | A″ | 0 | 0.452 | 3.16 | 7.93 | 0.75 | 9.1 | O 61%, P 20%, B 19%; stretches P–O |
| 1088.3 | A′ | 0.113 | 0.297 | 7.14 | 7.27 | 0.14 | 8.3 | O 66%, P 22%; stretches P–O |
| 1097.8 | A″ | 0 | 1.62 | 11.3 | 11.5 | 0.75 | 13.0 | O 71%, P 27%; stretches P–O |
| 1124.6 | A″ | 0 | 2.12 | 14.8 | 10.6 | 0.75 | 11.5 | O 59%, P 23%, B 18%; stretches P–O |
| 1124.9 | A′ | 0.256 | 0.479 | 14.9 | 6.19 | 0.11 | 6.8 | O 62%, P 31%; stretches P–O |
| 1132.5 | A′ | 0.0063 | 0.295 | 2.35 | 4.90 | 0.61 | 5.3 | O 69%, P 20%; stretches P–O |
| 1136.0 | A″ | 0 | 0.908 | 6.36 | 5.97 | 0.75 | 6.4 | O 67%, P 31%; stretches P–O |
| 1169.7 | A″ | 0 | 0.345 | 2.42 | 4.36 | 0.75 | 4.5 | O 58%, B 21%, P 20%; stretches P–O and B–O |
| 1204.5 | A′ | 0.106 | 2.73 | 23.8 | 12.9 | 0.52 | 12.9 | O 60%, P 40%; stretches P–O |
| 1229.3 | A″ | 0 | 0.944 | 6.61 | 7.02 | 0.75 | 6.8 | O 59%, P 39%; stretches P–O |
| 1244.9 | A′ | 0.961 | 2.69 | 62.1 | 39.4 | 0.15 | 37.8 | O 65%, P 34%; stretches P–O |
| 1248.7 | A″ | 0 | 0.994 | 6.96 | 14.8 | 0.75 | 14.1 | O 62%, P 29%; stretches P–O |

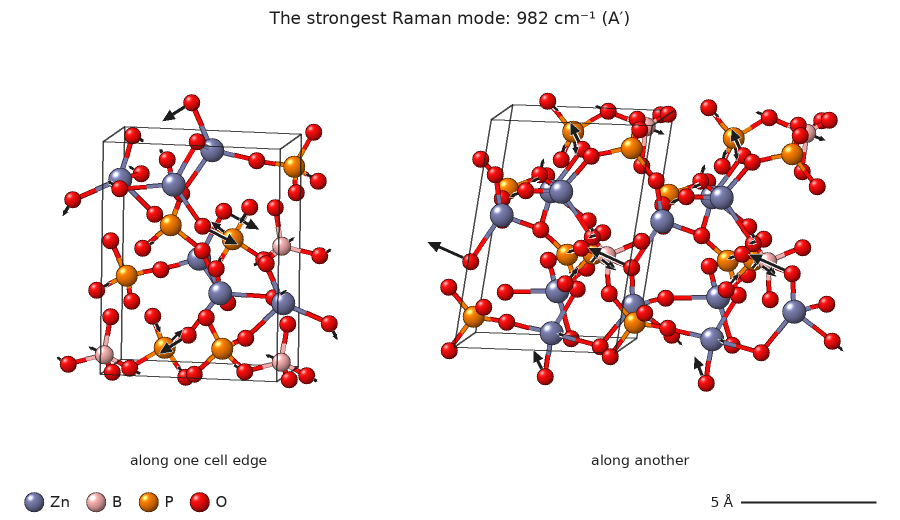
The strongest Raman mode of polymorph S1 of Zn3BP3O12, at 982 cm⁻¹ (A′). Its kinetic energy and motion: O 70%, P 27%; stretches P–O. The arrows give the atoms' displacements, much enlarged and seen along two edges of the cell. Those under 15% of the largest are left out.

With each line a Lorentzian of 6 cm⁻¹, an assumed width, the spectrum's peaks are as follows, in % of the tallest.

| cm⁻¹ | Height |
| --- | --- |
| 61 | 44.2 |
| 83 | 24.0 |
| 116 | 60.5 |
| 135 | 10.1 |
| 145 | 21.1 |
| 153 | 15.7 |
| 166 | 12.9 |
| 176 | 6.5 |
| 180 | 7.2 |
| 190 | 15.5 |
| 208 | 15.6 |
| 214 | 16.0 |
| 224 | 55.9 |
| 240 | 11.8 |
| 250 | 41.0 |
| 266 | 22.8 |
| 284 | 19.8 |
| 307 | 15.7 |
| 330 | 45.4 |
| 342 | 28.5 |
| 378 | 3.9 |
| 390 | 35.4 |
| 416 | 4.9 |
| 438 | 3.8 |
| 450 | 5.6 |
| 460 | 6.4 |
| 468 | 5.0 |
| 478 | 24.5 |
| 491 | 40.0 |
| 522 | 5.1 |
| 559 | 15.1 |
| 578 | 3.9 |
| 596 | 18.8 |
| 616 | 21.1 |
| 641 | 3.8 |
| 652 | 12.6 |
| 680 | 45.8 |
| 832 | 1.8 |
| 844 | 1.3 |
| 875 | 8.7 |
| 930 | 11.1 |
| 952 | 2.4 |
| 982 | 100.0 |
| 1006 | 17.9 |
| 1019 | 23.7 |
| 1034 | 28.6 |
| 1052 | 66.5 |
| 1071 | 59.0 |
| 1086 | 16.0 |
| 1098 | 13.9 |
| 1125 | 17.5 |
| 1133 | 9.7 |
| 1170 | 4.5 |
| 1204 | 11.8 |
| 1230 | 7.7 |
| 1245 | 38.2 |

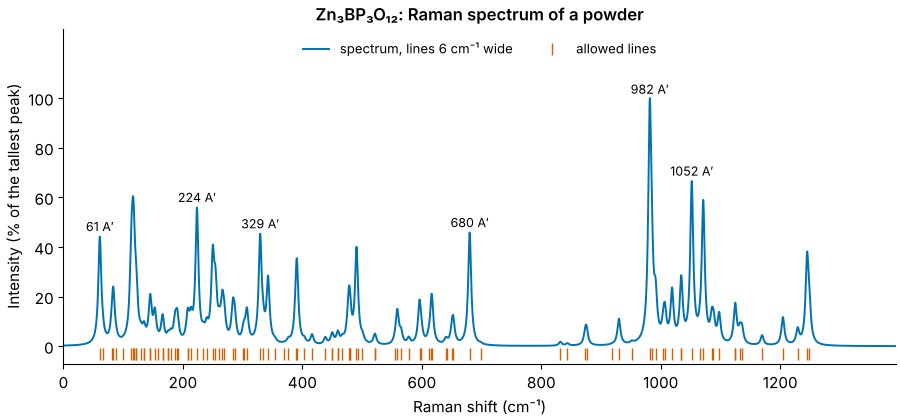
The Stokes Raman spectrum of a powder of polymorph S1 of Zn3BP3O12, for a laser at 532 nm and 300 K, with resonance left out, with an assumed width of 6 cm⁻¹. The ticks mark every real line that symmetry allows.

## Error bars

The program's estimate of 0.00667 Å² is 0% of the largest slope, 5.37 Å². An area goes as a slope's square, so the strongest lines' areas are within about 1%, and weak lines' less well.

The error bars are numerical, and rounded up. They leave out the functional's own error, which is usually the larger, and all effects of temperature.

```
Our DFT code, r²SCAN, the Raman tensors by third-order perturbation theory: 38 atoms (Cc at rest), 3×3×2 k-points, 500 eV, 11 s on one NVIDIA H100 GPU
```

## Limits

The polarisability is the static one. Widths are assumed, and overtones and longitudinal lines are left out.
